# Ideal strength: AcV9Sn2, polymorph F1

AcV9Sn2 is treated as an alloy, with no charges.

## Ideal strength of AcV9Sn2, polymorph F1

The ideal strength is the highest stress that a perfect crystal bears before it gives way. A real one fails at its flaws far sooner, but the ideal strength sets the limit, and shows which bonds go first and whether shear or tension is the easier way to fail.

This polymorph has several orderings, and the values are for one of them: F1-1, 12 atoms in P-3m1, standing for 86% of the weight at 300 K.

The settings and the unstrained structure are those of the elastic constants: VASP with plane waves up to 600 eV and r²SCAN+rVV10, in a cell of 12 atoms with a 15×15×5 k-mesh. In this calculation the cell at rest has no gap, so every cell's levels are filled by linear tetrahedra, whether or not its distortion opens one. There is no spin–orbit coupling. The spins are in the lowest collinear order that fits this cell. A larger cell may hold a lower one. A load is applied in steps, each to the last one's relaxed cell. One strain is imposed, and the other five and the atoms relax until those stresses match the unstrained cell's, to forces under 10 meV/Å, or 20 after eight points. A relaxation starts from a guess in the open learned potential PET-OMat, where that stays near the start. That guess could break a bond too soon, so where the stress falls by over 3% straight after its highest, the step is done again without it. A load ends once its stress has fallen by about 2% from its highest, or after twelve steps or 1,200 core-hours, or at a step that doesn't settle. So only the first peak is found, which may be a slip or a change of structure rather than a fracture. The first pull is across the most widely spaced planes. The cell keeps whatever symmetry the load leaves it, so a weaker way of failing that breaks that symmetry, or needs a larger cell, would be missed. The numbers of k-points and of points in the Fourier grids stay as they were, so along a stretch the k-mesh gets finer and the grids coarser.

For each point the listings have VASP's last cycle, its energy in eV and its stress, and then the largest force. The stress is in kbar, in the order xx, yy, zz, xy, yz, zx, and is positive in compression. In the tables it is multiplied by −0.1 and resolved on the load. It is the true stress, and the strain is the engineering one. Normal stresses first have the finite basis's offset taken off, which is 1.434 GPa, with tension positive, times the unstrained volume over the cell's own. The unstrained cell keeps a stress of 0.003 0.003 0.017 0.000 0.000 0.000 GPa, with tension positive and in the order xx, yy, zz, yz, xz, xy. Indices are the conventional cell's, and Cartesian directions refer to the frame that has x along a and z along c. The unstrained cell's last point was:

```
DAV:  14    -0.261268266182E+03   -0.13504E-07   -0.54409E-08 27846   0.546E-03
   1 F= -.26126827E+03 E0= -.26126827E+03  d E =0.000000E+00  mag=     2.5775
  in kB     -14.37359   -14.37359   -14.51494     0.00000    -0.00000    -0.00000
```

### The pull along [0 0 1]

In Cartesian axes the pull is along (0.00, 0.00, 1.00). Each step adds a strain of 3% to the last cell.

Step 1:

```
point 1
DAV:  50    -0.261208583021E+03    0.66535E-07   -0.26023E-06 39141   0.218E-02
   1 F= -.26120858E+03 E0= -.26120858E+03  d E =0.000000E+00  mag=     2.8768
  in kB     -10.66087   -10.66087   -41.45617    -0.00000     0.00000    -0.00000
  largest force 148.6 meV/Å
point 2
DAV:  22    -0.261212017364E+03   -0.35654E-06   -0.24730E-06 40473   0.248E-02
   1 F= -.26121202E+03 E0= -.26121202E+03  d E =0.000000E+00  mag=     2.9048
  in kB     -14.32897   -14.32897   -42.01760    -0.00000     0.00000    -0.00000
  largest force 21.5 meV/Å
point 3
DAV:   9    -0.261212106138E+03   -0.59399E-06   -0.38289E-06 43623   0.296E-02
   1 F= -.26121211E+03 E0= -.26121211E+03  d E =0.000000E+00  mag=     2.9084
  in kB     -14.13241   -14.13241   -42.26750    -0.00000     0.00000    -0.00000
  largest force 1.2 meV/Å
```

The last point's cell, positions and forces are:

```
  volume of cell :      218.84
      direct lattice vectors                 reciprocal lattice vectors
     4.335119177  0.000000000  0.000000000     0.230674166  0.133179792 -0.000000000
    -2.167559589  3.754323336  0.000000000    -0.000000000  0.266359583  0.000000000
     0.000000000  0.000000000 13.445837900     0.000000000 -0.000000000  0.074372457

 POSITION                                       TOTAL-FORCE (eV/Angst)
 -----------------------------------------------------------------------------------
      0.00000      2.50288     10.23866        -0.000000      0.000000     -0.001253
      0.00000      2.50288      1.66186         0.000000     -0.000000      0.000524
      0.00000      2.50288     12.62809         0.000000     -0.000000     -0.000493
      2.16756      1.25144      0.81775         0.000000      0.000000      0.000493
      2.16756      1.25144     11.78398        -0.000000      0.000000     -0.000524
      2.16756      1.25144      3.20717         0.000000      0.000000      0.001253
      0.00000      0.00000      0.00000         0.000000     -0.000000     -0.000000
      0.00000      0.00000     10.81543         0.000000     -0.000000     -0.000562
      0.00000      0.00000      2.63041         0.000000     -0.000000      0.000562
      0.00000      2.50288      4.43559        -0.000000      0.000000      0.000856
      2.16756      1.25144      9.01025         0.000000     -0.000000     -0.000856
      0.00000      0.00000      6.72292         0.000000     -0.000000     -0.000000
 -----------------------------------------------------------------------------------
    total drift:                               -0.000000      0.000000     -0.000000
```

Step 2:

```
point 1
DAV:  51    -0.261033146776E+03   -0.78542E-06   -0.33001E-05 38205   0.495E-02
   1 F= -.26103315E+03 E0= -.26103315E+03  d E =0.000000E+00  mag=     2.9949
  in kB      -9.85300    -9.85300   -70.51851     0.00000     0.00000    -0.00000
  largest force 126.8 meV/Å
point 2
DAV:  34    -0.261037106151E+03   -0.45704E-06   -0.38243E-06 39430   0.247E-02
   1 F= -.26103711E+03 E0= -.26103711E+03  d E =0.000000E+00  mag=     3.0739
  in kB     -15.95444   -15.95444   -69.67365    -0.00000     0.00000     0.00000
  largest force 45.2 meV/Å
point 3
DAV:  17    -0.261038784013E+03    0.15421E-06   -0.42457E-06 41760   0.265E-02
   1 F= -.26103878E+03 E0= -.26103878E+03  d E =0.000000E+00  mag=     3.0931
  in kB     -14.06980   -14.06980   -70.42291    -0.00000     0.00000     0.00000
  largest force 8.5 meV/Å
```

The last point's cell, positions and forces are:

```
  volume of cell :      221.51
      direct lattice vectors                 reciprocal lattice vectors
     4.297501494  0.000000000  0.000000000     0.232693345  0.134345566 -0.000000000
    -2.148750747  3.721745467  0.000000000    -0.000000000  0.268691131  0.000000000
     0.000000000  0.000000000 13.849213000     0.000000000 -0.000000000  0.072206269

 POSITION                                       TOTAL-FORCE (eV/Angst)
 -----------------------------------------------------------------------------------
      0.00000      2.48116     10.57991         0.000000     -0.000000     -0.000908
      0.00000      2.48116      1.72480        -0.000000      0.000000     -0.008543
      0.00000      2.48116     13.01904         0.000000      0.000000     -0.007717
      2.14875      1.24058      0.83017        -0.000000     -0.000000      0.007717
      2.14875      1.24058     12.12442         0.000000     -0.000000      0.008543
      2.14875      1.24058      3.26930        -0.000000      0.000000      0.000908
      0.00000      0.00000      0.00000         0.000000      0.000000     -0.000000
      0.00000      0.00000     11.14704        -0.000000      0.000000     -0.006846
      0.00000      0.00000      2.70217         0.000000     -0.000000      0.006846
      0.00000      2.48116      4.54305         0.000000     -0.000000     -0.000535
      2.14875      1.24058      9.30616        -0.000000      0.000000      0.000535
      0.00000      0.00000      6.92461         0.000000      0.000000     -0.000000
 -----------------------------------------------------------------------------------
    total drift:                               -0.000000      0.000000     -0.000000
```

Step 3:

```
point 1
DAV:  58    -0.260733967644E+03   -0.18715E-05   -0.17555E-05 38120   0.501E-02
   1 F= -.26073397E+03 E0= -.26073397E+03  d E =0.000000E+00  mag=     2.7328
  in kB     -14.43910   -14.43910  -103.47864     0.00000    -0.00000    -0.00000
  largest force 193.1 meV/Å
point 2
DAV:  24    -0.260747819683E+03   -0.39741E-06   -0.37033E-06 41450   0.216E-02
   1 F= -.26074782E+03 E0= -.26074782E+03  d E =0.000000E+00  mag=     2.8732
  in kB     -16.61075   -16.61075   -97.49735     0.00000    -0.00000    -0.00000
  largest force 37.9 meV/Å
point 3
DAV:  16    -0.260748622453E+03   -0.43363E-06   -0.46647E-06 43220   0.274E-02
   1 F= -.26074862E+03 E0= -.26074862E+03  d E =0.000000E+00  mag=     2.8586
  in kB     -14.07870   -14.07870   -97.48940     0.00000    -0.00000    -0.00000
  largest force 8.4 meV/Å
```

The last point's cell, positions and forces are:

```
  volume of cell :      224.27
      direct lattice vectors                 reciprocal lattice vectors
     4.260789771 -0.000000000  0.000000000     0.234698273  0.135503111 -0.000000000
    -2.130394885  3.689952181  0.000000000     0.000000000  0.271006222 -0.000000000
     0.000000000  0.000000000 14.264689400    -0.000000000 -0.000000000  0.070103174

 POSITION                                       TOTAL-FORCE (eV/Angst)
 -----------------------------------------------------------------------------------
      0.00000      2.45997     10.93865        -0.000000     -0.000000      0.000836
      0.00000      2.45997      1.78400        -0.000000      0.000000      0.001942
      0.00000      2.45997     13.42882         0.000000     -0.000000      0.002175
      2.13039      1.22998      0.83587        -0.000000      0.000000     -0.002175
      2.13039      1.22998     12.48069         0.000000     -0.000000     -0.001942
      2.13039      1.22998      3.32604         0.000000      0.000000     -0.000836
      0.00000      0.00000      0.00000         0.000000      0.000000     -0.000000
      0.00000      0.00000     11.50876         0.000000      0.000000      0.008366
      0.00000      0.00000      2.75593         0.000000     -0.000000     -0.008366
      0.00000      2.45997      4.64566        -0.000000      0.000000     -0.005067
      2.13039      1.22998      9.61903         0.000000     -0.000000      0.005067
      0.00000      0.00000      7.13234         0.000000      0.000000      0.000000
 -----------------------------------------------------------------------------------
    total drift:                               -0.000000      0.000000     -0.000000
```

Step 4:

```
point 1
DAV:  46    -0.260348763515E+03   -0.53943E-06   -0.20694E-06 35770   0.197E-02
   1 F= -.26034876E+03 E0= -.26034876E+03  d E =0.000000E+00  mag=     2.2574
  in kB     -13.85761   -13.85761  -114.76900    -0.00000    -0.00000     0.00000
  largest force 187.6 meV/Å
point 2
DAV:  42    -0.260361132950E+03    0.50774E-06   -0.23826E-06 39190   0.178E-02
   1 F= -.26036113E+03 E0= -.26036113E+03  d E =0.000000E+00  mag=     2.1651
  in kB     -14.63226   -14.63226  -114.42761    -0.00000     0.00000     0.00000
  largest force 34.1 meV/Å
point 3
DAV:  45    -0.260362674200E+03    0.46863E-06   -0.51632E-07 31700   0.915E-03
   1 F= -.26036267E+03 E0= -.26036267E+03  d E =0.000000E+00  mag=     2.0493
  in kB     -14.61820   -14.61820  -113.10986    -0.00000     0.00000     0.00000
  largest force 25.7 meV/Å
point 4
DAV:  68    -0.260362833057E+03   -0.81298E-07   -0.33393E-06 32090   0.302E-02
   1 F= -.26036283E+03 E0= -.26036283E+03  d E =0.000000E+00  mag=     1.8779
  in kB     -12.03461   -12.03461  -111.86390    -0.00000     0.00000     0.00000
  largest force 40.7 meV/Å
point 5
DAV:  48    -0.260365146009E+03    0.52427E-06   -0.31293E-06 37420   0.205E-02
   1 F= -.26036515E+03 E0= -.26036515E+03  d E =0.000000E+00  mag=     2.0006
  in kB     -14.77296   -14.77296  -111.48020    -0.00000    -0.00000     0.00000
  largest force 31.2 meV/Å
point 6
DAV:  27    -0.260365482174E+03    0.14108E-07   -0.34345E-06 35800   0.177E-02
   1 F= -.26036548E+03 E0= -.26036548E+03  d E =0.000000E+00  mag=     1.9617
  in kB     -13.57192   -13.57192  -111.33933    -0.00000    -0.00000     0.00000
  largest force 16.6 meV/Å
point 7
DAV:  64    -0.260363257847E+03   -0.20881E-05   -0.54719E-06 32270   0.388E-02
   1 F= -.26036326E+03 E0= -.26036326E+03  d E =0.000000E+00  mag=     1.9548
  in kB     -10.42964   -10.42964  -108.76924    -0.00000     0.00000    -0.00000
  largest force 28.2 meV/Å
point 8
DAV:  30    -0.260363969717E+03    0.53845E-06   -0.37381E-07 28560   0.136E-02
   1 F= -.26036397E+03 E0= -.26036397E+03  d E =0.000000E+00  mag=     1.9895
  in kB     -17.78098   -17.78098  -113.04180    -0.00000     0.00000     0.00000
  largest force 13.1 meV/Å
point 9
DAV:  20    -0.260365098990E+03   -0.31343E-06   -0.49012E-06 44270   0.246E-02
   1 F= -.26036510E+03 E0= -.26036510E+03  d E =0.000000E+00  mag=     1.9993
  in kB     -14.76124   -14.76124  -111.58309    -0.00000    -0.00000    -0.00000
  largest force 14.0 meV/Å
point 10
DAV:  26    -0.260365307896E+03    0.19147E-07   -0.34411E-06 42480   0.258E-02
   1 F= -.26036531E+03 E0= -.26036531E+03  d E =0.000000E+00  mag=     1.9718
  in kB     -13.08906   -13.08906  -111.58664    -0.00000     0.00000     0.00000
  largest force 7.6 meV/Å
```

The last point's cell, positions and forces are:

```
  volume of cell :      224.57
      direct lattice vectors                 reciprocal lattice vectors
     4.201039655  0.000000000  0.000000000     0.238036315  0.137430331 -0.000000000
    -2.100519827  3.638207063  0.000000000    -0.000000000  0.274860661  0.000000000
     0.000000000  0.000000000 14.692630100     0.000000000 -0.000000000  0.068061334

 POSITION                                       TOTAL-FORCE (eV/Angst)
 -----------------------------------------------------------------------------------
      0.00000      2.42547     11.26513        -0.000000      0.000000      0.004500
      0.00000      2.42547      1.88225        -0.000000      0.000000     -0.000435
      0.00000      2.42547     13.84048         0.000000      0.000000      0.007595
      2.10052      1.21274      0.85216         0.000000     -0.000000     -0.007595
      2.10052      1.21274     12.81038         0.000000     -0.000000      0.000435
      2.10052      1.21274      3.42750         0.000000     -0.000000     -0.004500
      0.00000      0.00000      0.00000        -0.000000      0.000000     -0.000000
      0.00000      0.00000     11.86501        -0.000000      0.000000     -0.001261
      0.00000      0.00000      2.82762        -0.000000      0.000000      0.001261
      0.00000      2.42547      4.78583        -0.000000     -0.000000     -0.007330
      2.10052      1.21274      9.90680        -0.000000      0.000000      0.007330
      0.00000      0.00000      7.34632        -0.000000      0.000000     -0.000000
 -----------------------------------------------------------------------------------
    total drift:                               -0.000000      0.000000     -0.000000
```

Step 5:

```
point 1
DAV:  58    -0.259911398421E+03   -0.33725E-05   -0.13792E-05 38430   0.541E-02
   1 F= -.25991140E+03 E0= -.25991140E+03  d E =0.000000E+00  mag=     1.8491
  in kB     -11.89696   -11.89696  -130.81106    -0.00000     0.00000     0.00000
  largest force 79.4 meV/Å
point 2
DAV:  63    -0.259911284407E+03   -0.72153E-06   -0.64371E-06 34370   0.376E-02
   1 F= -.25991128E+03 E0= -.25991128E+03  d E =0.000000E+00  mag=     1.8475
  in kB     -11.98637   -11.98637  -130.99615     0.00000     0.00000     0.00000
  largest force 81.2 meV/Å
point 3
DAV:  39    -0.259913397580E+03    0.31688E-06   -0.37245E-07 29780   0.117E-02
   1 F= -.25991340E+03 E0= -.25991340E+03  d E =0.000000E+00  mag=     1.8569
  in kB     -14.02282   -14.02282  -130.79986    -0.00000     0.00000     0.00000
  largest force 11.3 meV/Å
point 4
DAV:  33    -0.259913674428E+03   -0.72170E-07   -0.15593E-06 35780   0.155E-02
   1 F= -.25991367E+03 E0= -.25991367E+03  d E =0.000000E+00  mag=     1.8707
  in kB     -13.70627   -13.70627  -131.07803     0.00000     0.00000    -0.00000
  largest force 9.0 meV/Å
```

The last point's cell, positions and forces are:

```
  volume of cell :      228.09
      direct lattice vectors                 reciprocal lattice vectors
     4.171801866 -0.000000029  0.000000000     0.239704578  0.138393500 -0.000000000
    -2.085900908  3.612886410  0.000000000     0.000000002  0.276787004 -0.000000000
     0.000000000  0.000000000 15.133409000    -0.000000000 -0.000000000  0.066078965

 POSITION                                       TOTAL-FORCE (eV/Angst)
 -----------------------------------------------------------------------------------
      0.00000      2.40859     11.65287        -0.000000      0.000000      0.009024
      0.00000      2.40859      1.92381        -0.000000     -0.000000     -0.001892
      0.00000      2.40859     14.26877        -0.000000      0.000000     -0.002476
      2.08590      1.20430      0.86464         0.000000     -0.000000      0.002476
      2.08590      1.20430     13.20960         0.000000      0.000000      0.001892
      2.08590      1.20430      3.48054         0.000000     -0.000000     -0.009024
      0.00000      0.00000      0.00000         0.000000      0.000000      0.000000
      0.00000      0.00000     12.26530         0.000000      0.000000      0.002557
      0.00000      0.00000      2.86811         0.000000      0.000000     -0.002557
      0.00000      2.40859      4.87433         0.000000     -0.000000      0.000412
      2.08590      1.20430     10.25907         0.000000      0.000000     -0.000412
      0.00000      0.00000      7.56670         0.000000      0.000000      0.000000
 -----------------------------------------------------------------------------------
    total drift:                               -0.000000      0.000000     -0.000000
```

Step 6:

```
point 1
DAV:  54    -0.259382413296E+03    0.15291E-05   -0.49343E-06 33440   0.409E-02
   1 F= -.25938241E+03 E0= -.25938241E+03  d E =0.000000E+00  mag=     1.7544
  in kB     -13.80247   -13.80247  -145.20200    -0.00000     0.00000    -0.00000
  largest force 81.8 meV/Å
point 2
DAV:  37    -0.259385835148E+03    0.12195E-06   -0.82623E-07 32790   0.118E-02
   1 F= -.25938584E+03 E0= -.25938584E+03  d E =0.000000E+00  mag=     1.7213
  in kB     -13.21123   -13.21123  -143.42565    -0.00000    -0.00000    -0.00000
  largest force 19.5 meV/Å
point 3
DAV:  39    -0.259386492273E+03    0.22334E-06   -0.25724E-06 42200   0.201E-02
   1 F= -.25938649E+03 E0= -.25938649E+03  d E =0.000000E+00  mag=     1.7155
  in kB     -13.74672   -13.74672  -143.47907     0.00000     0.00000    -0.00000
  largest force 6.8 meV/Å
```

The last point's cell, positions and forces are:

```
  volume of cell :      232.00
      direct lattice vectors                 reciprocal lattice vectors
     4.145671849 -0.000000029  0.000000000     0.241215427  0.139265789 -0.000000000
    -2.072835899  3.590257151  0.000000000     0.000000002  0.278531582 -0.000000000
     0.000000000  0.000000000 15.587411300    -0.000000000 -0.000000000  0.064154335

 POSITION                                       TOTAL-FORCE (eV/Angst)
 -----------------------------------------------------------------------------------
      0.00000      2.39350     12.06268         0.000000     -0.000000      0.006788
      0.00000      2.39350      1.95440        -0.000000     -0.000000     -0.001179
      0.00000      2.39350     14.71091        -0.000000      0.000000     -0.000837
      2.07284      1.19675      0.87650         0.000000     -0.000000      0.000837
      2.07284      1.19675     13.63301        -0.000000      0.000000      0.001179
      2.07284      1.19675      3.52473        -0.000000      0.000000     -0.006788
      0.00000      0.00000      0.00000        -0.000000      0.000000      0.000000
      0.00000      0.00000     12.69460        -0.000000      0.000000     -0.002007
      0.00000      0.00000      2.89282        -0.000000      0.000000      0.002007
      0.00000      2.39350      4.94657         0.000000      0.000000      0.002563
      2.07284      1.19675     10.64084        -0.000000     -0.000000     -0.002563
      0.00000      0.00000      7.79371        -0.000000      0.000000      0.000000
 -----------------------------------------------------------------------------------
    total drift:                               -0.000000      0.000000     -0.000000
```

Step 7:

```
point 1
DAV:  56    -0.258807708894E+03   -0.20147E-07   -0.18615E-05 36310   0.453E-02
   1 F= -.25880771E+03 E0= -.25880771E+03  d E =0.000000E+00  mag=     1.6112
  in kB     -11.21123   -11.21123  -148.87137     0.00000     0.00000    -0.00000
  largest force 53.6 meV/Å
point 2
DAV:  37    -0.258808696817E+03   -0.16228E-06   -0.22873E-06 37410   0.193E-02
   1 F= -.25880870E+03 E0= -.25880870E+03  d E =0.000000E+00  mag=     1.5670
  in kB     -16.11791   -16.11791  -148.05527    -0.00000     0.00000    -0.00000
  largest force 12.1 meV/Å
point 3
DAV:  14    -0.258809379662E+03   -0.10020E-06   -0.56345E-06 44290   0.298E-02
   1 F= -.25880938E+03 E0= -.25880938E+03  d E =0.000000E+00  mag=     1.5609
  in kB     -14.59112   -14.59112  -148.73852     0.00000    -0.00000    -0.00000
  largest force 6.3 meV/Å
point 4
DAV:  24    -0.258809563913E+03   -0.53907E-06   -0.33711E-06 40020   0.210E-02
   1 F= -.25880956E+03 E0= -.25880956E+03  d E =0.000000E+00  mag=     1.5467
  in kB     -12.49838   -12.49838  -147.63640    -0.00000     0.00000     0.00000
  largest force 12.1 meV/Å
point 5
DAV:  10    -0.258809580530E+03   -0.38470E-06   -0.30281E-06 39450   0.300E-02
   1 F= -.25880958E+03 E0= -.25880958E+03  d E =0.000000E+00  mag=     1.5442
  in kB     -12.98296   -12.98296  -148.17513    -0.00000     0.00000     0.00000
  largest force 2.1 meV/Å
```

The last point's cell, positions and forces are:

```
  volume of cell :      236.55
      direct lattice vectors                 reciprocal lattice vectors
     4.124721563  0.000000000  0.000000000     0.242440607  0.139973150 -0.000000000
    -2.062360782  3.572113657  0.000000000    -0.000000000  0.279946300  0.000000000
     0.000000000  0.000000000 16.055033600     0.000000000 -0.000000000  0.062285762

 POSITION                                       TOTAL-FORCE (eV/Angst)
 -----------------------------------------------------------------------------------
      0.00000      2.38141     12.50465         0.000000     -0.000000     -0.001831
      0.00000      2.38141      1.97270        -0.000000      0.000000      0.001270
      0.00000      2.38141     15.17076        -0.000000      0.000000     -0.001432
      2.06236      1.19070      0.88428         0.000000     -0.000000      0.001432
      2.06236      1.19070     14.08234         0.000000     -0.000000     -0.001270
      2.06236      1.19070      3.55039        -0.000000      0.000000      0.001831
      0.00000      0.00000      0.00000         0.000000     -0.000000     -0.000000
      0.00000      0.00000     13.15264         0.000000     -0.000000     -0.002053
      0.00000      0.00000      2.90239         0.000000     -0.000000      0.002053
      0.00000      2.38141      4.99294        -0.000000      0.000000     -0.000742
      2.06236      1.19070     11.06209         0.000000     -0.000000      0.000742
      0.00000      0.00000      8.02752         0.000000     -0.000000     -0.000000
 -----------------------------------------------------------------------------------
    total drift:                               -0.000000      0.000000     -0.000000
```

The table follows the longest of each kind of bond that the unstrained crystal has, which are the contacts within 1.2 times an atom's nearest distance and under 1 Å longer than the sum of the covalent radii. Together, the steps are:

| strain (%) | stress (GPa) | energy (meV/atom) | volume (Å³/atom) | space group | cell's moment (μB) | largest atom's moment (μB) | longest Ac–Sn (Å) | longest Ac–V (Å) | longest Sn–V (Å) | longest V–V (Å) |
| --- | --- | --- | --- | --- | --- | --- | --- | --- | --- | --- |
| 0.00 | 0.017 | 0.00 | 18.042 | P-3m1 | 2.58 | 1.37 | 3.354 | 3.962 | 3.077 | 2.982 |
| 3.00 | 2.808 | 4.68 | 18.236 | P-3m1 | 2.91 | 1.45 | 3.391 | 4.093 | 3.086 | 3.004 |
| 6.09 | 5.640 | 19.12 | 18.459 | P-3m1 | 3.09 | 1.45 | 3.439 | 4.222 | 3.090 | 3.022 |
| 9.27 | 8.364 | 43.30 | 18.689 | P-3m1 | 2.86 | 1.48 | 3.498 | 4.376 | 3.102 | 3.039 |
| 12.55 | 9.776 | 75.25 | 18.714 | P-3m1 | 1.97 | 1.51 | 3.527 | 4.519 | 3.117 | 3.070 |
| 15.93 | 11.746 | 112.88 | 19.008 | P-3m1 | 1.87 | 1.48 | 3.613 | 4.699 | 3.135 | 3.083 |
| 19.41 | 13.009 | 156.81 | 19.334 | P-3m1 | 1.72 | 1.45 | 3.720 | 4.901 | 3.154 | 3.090 |
| 22.99 | 13.505 | 204.89 | 19.713 | P-3m1 | 1.54 | 1.41 | 3.857 | 5.125 | 3.169 | 3.092 |

In the relaxed steps the other five stresses stay within 0.077 GPa of the unstrained cell's. The first step's rise in stress over its strain is 93.0 GPa, where the elastic tensor, calculated separately, gives 107.0 for a very small one. The work of a step is the mean of stress times volume at its two ends, times its logarithmic strain, summed over the components. Up to step 7 that comes to 203.5 meV per atom, against a rise in energy of 204.9.

The stress was at its highest in the last relaxed step, and the steps ended there, so that stress, 13.50 GPa at a strain of 23.0%, is only a lower bound on this path's strength.

### The pull along [0 1 0]

In Cartesian axes the pull is along (-0.50, 0.87, 0.00). Each step adds a strain of 3% to the last cell.

Step 1:

```
point 1
DAV:  48    -0.261180311637E+03   -0.18995E-06   -0.31719E-06103392   0.178E-02
   1 F= -.26118031E+03 E0= -.26118031E+03  d E =0.000000E+00  mag=     2.5819
  in kB     -18.12136   -40.55193   -11.76334    19.42544     0.75797     1.31274
  largest force 90.5 meV/Å
point 2
DAV:  32    -0.261184123562E+03   -0.49593E-06   -0.38509E-06105720   0.226E-02
   1 F= -.26118412E+03 E0= -.26118412E+03  d E =0.000000E+00  mag=     2.6004
  in kB     -27.32847   -47.26485   -12.38896    17.26541    -0.73736    -1.27724
  largest force 66.7 meV/Å
point 3
DAV:  17    -0.261186398509E+03   -0.44266E-06   -0.37899E-06103056   0.194E-02
   1 F= -.26118640E+03 E0= -.26118640E+03  d E =0.000000E+00  mag=     2.6076
  in kB     -24.42567   -45.43096   -14.58166    18.19111     0.04136     0.07153
  largest force 2.6 meV/Å
```

The last point's cell, positions and forces are:

```
  volume of cell :      219.08
      direct lattice vectors                 reciprocal lattice vectors
     4.377188907 -0.075232632  0.014953910     0.230750545  0.133223885 -0.001066062
    -2.253747727  3.903605685  0.000000005     0.004448931  0.258742007 -0.000533031
     0.044871611  0.025906620 12.950024947    -0.000266457 -0.000153839  0.077221159

 POSITION                                       TOTAL-FORCE (eV/Angst)
 -----------------------------------------------------------------------------------
      0.03062      2.62008      9.84500        -0.000694     -0.000401     -0.000609
     -0.05443      2.57098      1.56756         0.000182      0.000105     -0.001678
      0.01229      2.60950     12.15716         0.001386      0.000800     -0.001998
      2.15602      1.24478      0.80782        -0.001386     -0.000800      0.001998
      2.22274      1.28330     11.39742        -0.000182     -0.000105      0.001678
      2.13769      1.23420      3.11998         0.000694      0.000401      0.000609
      0.00000      0.00000      0.00000        -0.000000      0.000000     -0.000000
      0.06830      0.03943     10.41462         0.000388      0.000224      0.000367
      2.10001      3.81485      2.55036        -0.000388     -0.000224     -0.000367
     -0.04882      2.57421      4.29604         0.000687      0.000396     -0.001382
      2.21714      1.28007      8.66894        -0.000687     -0.000396      0.001382
      0.02244      0.01295      6.47501        -0.000000      0.000000     -0.000000
 -----------------------------------------------------------------------------------
    total drift:                               -0.000000      0.000000      0.000000
```

Step 2:

```
point 1
DAV:  54    -0.260924143386E+03   -0.23334E-06   -0.16530E-05100404   0.432E-02
   1 F= -.26092414E+03 E0= -.26092414E+03  d E =0.000000E+00  mag=     2.5783
  in kB     -28.96645   -72.48356   -11.26841    37.68692     0.96807     1.67653
  largest force 92.7 meV/Å
point 2
DAV:  34    -0.260928723814E+03   -0.29643E-06   -0.27803E-06103332   0.212E-02
   1 F= -.26092872E+03 E0= -.26092872E+03  d E =0.000000E+00  mag=     2.6373
  in kB     -36.69904   -77.92657   -11.97034    35.70408    -0.89104    -1.54355
  largest force 67.0 meV/Å
point 3
DAV:  17    -0.260930738500E+03   -0.41803E-06   -0.38501E-06103920   0.201E-02
   1 F= -.26093074E+03 E0= -.26093074E+03  d E =0.000000E+00  mag=     2.6439
  in kB     -34.83644   -76.96048   -14.52622    36.48048     0.03716     0.06413
  largest force 4.2 meV/Å
```

The last point's cell, positions and forces are:

```
  volume of cell :      221.97
      direct lattice vectors                 reciprocal lattice vectors
     4.380652566 -0.151305019  0.031531276     0.232938030  0.134486832 -0.002284924
    -2.321360203  4.020713898 -0.000000002     0.008773539  0.253777456 -0.001142462
     0.094608147  0.054622044 12.859849870    -0.000571145 -0.000329750  0.077767008

 POSITION                                       TOTAL-FORCE (eV/Angst)
 -----------------------------------------------------------------------------------
      0.05937      2.71475      9.77386        -0.001670     -0.000964      0.000992
     -0.10607      2.61924      1.55658        -0.002275     -0.001314     -0.000581
      0.02706      2.69610     12.07174         0.000708      0.000409     -0.004068
      2.12684      1.22793      0.81964        -0.000708     -0.000409      0.004068
      2.25997      1.30480     11.33480         0.002275      0.001314      0.000581
      2.09453      1.20928      3.11752         0.001670      0.000964     -0.000992
      0.00000      0.00000      0.00000        -0.000000      0.000000     -0.000000
      0.13644      0.07877     10.35049        -0.000658     -0.000380      0.002443
      2.01746      3.84526      2.54089         0.000658      0.000380     -0.002443
     -0.09521      2.62551      4.28015        -0.000404     -0.000233      0.000165
      2.24911      1.29852      8.61123         0.000404      0.000233     -0.000165
      0.04730      0.02731      6.42992        -0.000000      0.000000     -0.000000
 -----------------------------------------------------------------------------------
    total drift:                               -0.000000      0.000000     -0.000000
```

Step 3:

```
point 1
DAV:  54    -0.260506474282E+03   -0.35648E-05   -0.33283E-05109284   0.565E-02
   1 F= -.26050647E+03 E0= -.26050647E+03  d E =0.000000E+00  mag=     2.4879
  in kB     -41.93819  -103.24938   -11.97416    53.09705     0.49010     0.84854
  largest force 83.1 meV/Å
point 2
DAV:  50    -0.260506426682E+03    0.36099E-06   -0.17220E-06 94344   0.153E-02
   1 F= -.26050643E+03 E0= -.26050643E+03  d E =0.000000E+00  mag=     2.4824
  in kB     -42.09457  -103.36571   -12.03096    53.06236     0.48985     0.84812
  largest force 81.0 meV/Å
point 3
DAV:  26    -0.260508173277E+03   -0.53195E-06   -0.28115E-06100188   0.193E-02
   1 F= -.26050817E+03 E0= -.26050817E+03  d E =0.000000E+00  mag=     2.5027
  in kB     -44.63006  -105.07904   -13.11995    52.35034    -0.72770    -1.26080
  largest force 49.1 meV/Å
point 4
DAV:  14    -0.260509040205E+03   -0.48088E-06   -0.48857E-06111048   0.238E-02
   1 F= -.26050904E+03 E0= -.26050904E+03  d E =0.000000E+00  mag=     2.5044
  in kB     -44.09762  -104.97152   -14.25421    52.71834     0.07126     0.12306
  largest force 2.8 meV/Å
```

The last point's cell, positions and forces are:

```
  volume of cell :      224.95
      direct lattice vectors                 reciprocal lattice vectors
     4.384827023 -0.229309148  0.048094095     0.235199361  0.135792413 -0.003536267
    -2.391001014  4.141335292  0.000000002     0.013040965  0.248997217 -0.001768133
     0.144063238  0.083174940 12.775650258    -0.000885411 -0.000511192  0.078287215

 POSITION                                       TOTAL-FORCE (eV/Angst)
 -----------------------------------------------------------------------------------
      0.08499      2.80996      9.70436         0.001880      0.001085      0.001732
     -0.15799      2.66967      1.54717        -0.000632     -0.000365      0.002615
      0.03845      2.78309     11.99034         0.001084      0.000626      0.000469
      2.09944      1.21211      0.83341        -0.001084     -0.000626     -0.000469
      2.29588      1.32553     11.27657         0.000632      0.000365     -0.002615
      2.05290      1.18524      3.11938        -0.001880     -0.001085     -0.001732
      0.00000      0.00000      0.00000        -0.000000      0.000000      0.000000
      0.20411      0.11784     10.29650         0.000394      0.000228      0.000058
      1.93378      3.87736      2.52724        -0.000394     -0.000228     -0.000058
     -0.14354      2.67802      4.26829        -0.000397     -0.000229      0.001313
      2.28143      1.31718      8.55546         0.000397      0.000229     -0.001313
      0.07203      0.04159      6.38783        -0.000000      0.000000     -0.000000
 -----------------------------------------------------------------------------------
    total drift:                                0.000000     -0.000000      0.000000
```

Step 4:

```
point 1
DAV:  62    -0.259921059356E+03   -0.35533E-05   -0.35242E-05109860   0.509E-02
   1 F= -.25992106E+03 E0= -.25992106E+03  d E =0.000000E+00  mag=     2.4952
  in kB     -51.94814  -131.67712   -10.97266    69.04732     0.11821     0.20433
  largest force 45.1 meV/Å
point 2
DAV:  62    -0.259921059317E+03   -0.35642E-05   -0.35196E-05109800   0.507E-02
   1 F= -.25992106E+03 E0= -.25992106E+03  d E =0.000000E+00  mag=     2.4952
  in kB     -51.94883  -131.67760   -10.97299    69.04715     0.11816     0.20425
  largest force 45.1 meV/Å
point 3
DAV:  62    -0.259921059320E+03   -0.35807E-05   -0.35211E-05109644   0.507E-02
   1 F= -.25992106E+03 E0= -.25992106E+03  d E =0.000000E+00  mag=     2.4952
  in kB     -51.94943  -131.67824   -10.97359    69.04718     0.11818     0.20427
  largest force 45.1 meV/Å
point 4
DAV:  17    -0.259921907336E+03   -0.23835E-06   -0.33895E-06101364   0.201E-02
   1 F= -.25992191E+03 E0= -.25992191E+03  d E =0.000000E+00  mag=     2.5114
  in kB     -53.18091  -132.76401   -13.76977    68.92099    -0.19345    -0.33551
  largest force 21.0 meV/Å
point 5
DAV:  12    -0.259922051621E+03   -0.48199E-06   -0.30294E-06100008   0.203E-02
   1 F= -.25992205E+03 E0= -.25992205E+03  d E =0.000000E+00  mag=     2.5115
  in kB     -53.33543  -132.88642   -13.90511    68.89318     0.05412     0.09329
  largest force 10.8 meV/Å
point 6
DAV:  10    -0.259922065382E+03   -0.26401E-06   -0.36523E-06106404   0.251E-02
   1 F= -.25992207E+03 E0= -.25992207E+03  d E =0.000000E+00  mag=     2.5110
  in kB     -53.37607  -132.85011   -13.64790    68.82654     0.00624     0.01035
  largest force 9.0 meV/Å
```

The last point's cell, positions and forces are:

```
  volume of cell :      228.46
      direct lattice vectors                 reciprocal lattice vectors
     4.395453859 -0.306000389  0.065555728     0.237111021  0.136896114 -0.004885736
    -2.462731085  4.265575309  0.000000001     0.017042192  0.244274280 -0.002442868
     0.196252228  0.113306277 12.699163149    -0.001224017 -0.000706686  0.078770567

 POSITION                                       TOTAL-FORCE (eV/Angst)
 -----------------------------------------------------------------------------------
      0.10750      2.90578      9.64159         0.007337      0.004236     -0.001174
     -0.20575      2.72493      1.54328        -0.003342     -0.001929      0.003886
      0.05088      2.87309     11.91720         0.004290      0.002477      0.001859
      2.07810      1.19979      0.84752        -0.004290     -0.002477     -0.001859
      2.33473      1.34795     11.22144         0.003342      0.001929     -0.003886
      2.02148      1.16710      3.12313        -0.007337     -0.004236      0.001174
      0.00000      0.00000      0.00000         0.000000      0.000000      0.000000
      0.26738      0.15437     10.24587         0.005225      0.003017     -0.006691
      1.86159      3.91851      2.51885        -0.005225     -0.003017      0.006691
     -0.18819      2.73507      4.26313        -0.001933     -0.001116     -0.003561
      2.31716      1.33781      8.50159         0.001933      0.001116      0.003561
      0.09813      0.05665      6.34958         0.000000      0.000000      0.000000
 -----------------------------------------------------------------------------------
    total drift:                               -0.000000      0.000000     -0.000000
```

The table follows the longest of each kind of bond that the unstrained crystal has, which are the contacts within 1.2 times an atom's nearest distance and under 1 Å longer than the sum of the covalent radii. Together, the steps are:

| strain (%) | stress (GPa) | energy (meV/atom) | volume (Å³/atom) | space group | cell's moment (μB) | largest atom's moment (μB) | longest Ac–Sn (Å) | longest Ac–V (Å) | longest Sn–V (Å) | longest V–V (Å) |
| --- | --- | --- | --- | --- | --- | --- | --- | --- | --- | --- |
| 0.00 | 0.003 | 0.00 | 18.042 | P-3m1 | 2.58 | 1.37 | 3.354 | 3.962 | 3.077 | 2.982 |
| 3.00 | 4.176 | 6.82 | 18.256 | C2/m | 2.61 | 1.38 | 3.363 | 3.940 | 3.130 | 3.012 |
| 6.09 | 8.403 | 28.13 | 18.498 | C2/m | 2.64 | 1.40 | 3.375 | 3.922 | 3.187 | 3.049 |
| 9.27 | 12.160 | 63.27 | 18.746 | C2/m | 2.50 | 1.41 | 3.390 | 3.912 | 3.251 | 3.090 |
| 12.55 | 15.899 | 112.18 | 19.038 | C2/m | 2.51 | 1.42 | 3.407 | 3.901 | 3.316 | 3.138 |

In the relaxed steps the other five stresses stay within 0.036 GPa of the unstrained cell's. The first step's rise in stress over its strain is 139.1 GPa, where the elastic tensor, calculated separately, gives 127.8 for a very small one. The work of a step is the mean of stress times volume at its two ends, times its logarithmic strain, summed over the components. Up to step 4 that comes to 112.6 meV per atom, against a rise in energy of 112.2.

The stress was at its highest in the last relaxed step, and the steps ended there, so that stress, 15.90 GPa at a strain of 12.6%, is only a lower bound on this path's strength.

### All the loads

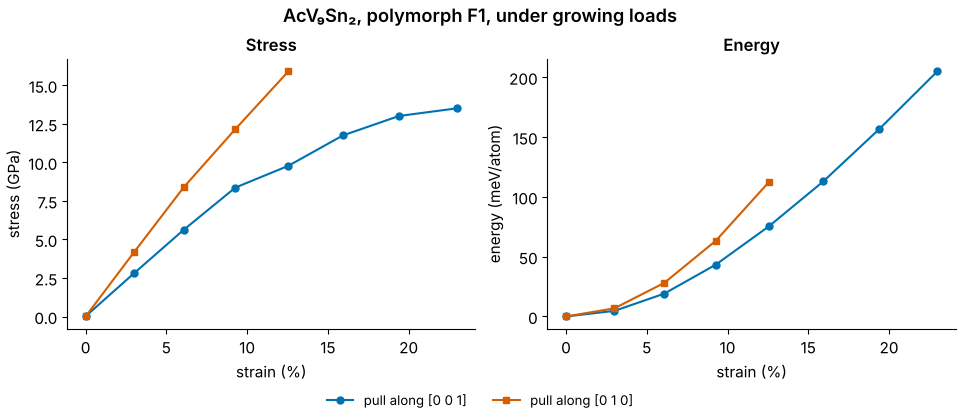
The stress (left) and the energy (right) of polymorph F1 along each load, with the other strains and the atoms relaxed at every step. A curve that ends without a peak gives only a lower bound on its strength.

The first step of 1 further load did not finish. These strengths are for a perfect crystal at 0 K, with its symmetry kept, and along these loads alone. The weakest direction may be another, and vibrations and flaws would lower them all. Their ranges come from the steps' size alone, and leave out the k-mesh and the functional's error.
